# Isotope shifts of the vibrations: Na3Hg2HN6O19, polymorph F1

The nominal charges in Na3Hg2HN6O19 are Na +1, Hg +2, H +1, N +5 and O -2.

The state of this polymorph that was run is F1-1.

The modes are from r²SCAN+rVV10, in our DFT code.

Changing an isotope changes the masses and leaves the force constants alone, so the shifts show which atoms each line belongs to. The dynamical matrix was built again from the force constants that were calculated for the vibrations at Γ, with each of the elements below in turn given another mass, and modes were paired by the overlap of their eigenvectors. A star marks a pair whose squared overlap is under 0.7, where the new mass mixes neighbouring modes and the shift means little. The masses are physical constants.

| Element | Usual mass (amu) | Substituted mass (amu) |
| --- | --- | --- |
| H | 1.008 | 2.014 |
| N | 14.007 | 15.000 |
| O | 15.999 | 17.999 |

| cm⁻¹ | Symmetry | H's share (%), and shift with ²H (cm⁻¹) | N's share (%), and shift with ¹⁵N (cm⁻¹) | O's share (%), and shift with ¹⁸O (cm⁻¹) |
| --- | --- | --- | --- | --- |
| 29.4 | B | 0, 0.00 | 3, -0.03 | 14, -0.26 |
| 33.2 | A | 0, 0.00 | 3, -0.04 | 19, -0.41 |
| 34.6 | A | 0, -0.01 | 2, -0.03 | 11, -0.22 |
| 41.7 | B | 0, -0.04 | 4, -0.06 | 22, -0.57 |
| 43.4 | A | 0, -0.03 | 6, -0.10 | 29, -0.81 |
| 46.1 | B | 0, 0.00 | 7, -0.12 | 43, -1.25 |
| 48.2 | A | 0, -0.02 | 7, -0.12 | 41, -1.22 |
| 53.1 | A | 0, -0.01 | 6, -0.11 | 45, -1.43 |
| 53.8 | B | 0, 0.00 | 8, -0.15 | 53, -1.63 |
| 58.7 | A | 0, -0.01 | 11, -0.23 | 61, -2.09 |
| 62.4 | B | 0, -0.04 | 11, -0.24 | 57, -2.11 |
| 64.6 | A | 0, 0.00 | 11, -0.25 | 51, -1.95 |
| 67.9 | B | 0, -0.04 | 8, -0.18 | 41, -1.66 |
| 71.4 | A | 0, -0.06 | 6, -0.15 | 36, -1.85 |
| 72.8 | B | 0, -0.03 | 13, -0.32 | 72, -3.07 |
| 73.2 | A | 0, -0.03 | 14, -0.35 | 66, -2.57 |
| 78.0 | A | 0, -0.02 | 13, -0.34 | 64, -2.91 |
| 78.6 | B | 0, -0.02 | 8, -0.23 | 42, -2.51 |
| 80.3 | B | 0, -0.01 | 12, -0.32 | 53, -2.00 |
| 83.9 | A | 0, -0.05 | 13, -0.39 | 69, -3.38 |
| 85.9 | B | 0, -0.01 | 8, -0.25 | 60, -3.02 |
| 89.2 | A | 0, -0.07 | 11, -0.35 | 67, -3.49 |
| 91.4 | B | 0, -0.05 | 13, -0.43 | 69, -3.68 |
| 94.8 | B | 0, -0.04 | 9, -0.32 | 77, -4.31 |
| 97.1 | B | 0, -0.03 | 12, -0.41 | 64, -3.53 |
| 97.3 | A | 0, -0.03 | 14, -0.47 | 68, -3.88 |
| 101.2 | A | 0, -0.03 | 13, -0.45 | 68, -4.08 |
| 101.4 | B | 0, -0.07 | 15, -0.52 | 70, -4.12 |
| 103.0 | A | 0, -0.07 | 13, -0.46 | 69, -4.23 |
| 103.1 | B | 0, -0.01 | 13, -0.48 | 80, -4.82 |
| 105.0 | A | 0, -0.01 | 14, -0.53 | 69, -4.26 |
| 108.8 | A | 0, -0.01 | 8, -0.31 | 74, -4.76 |
| 110.0 | B | 0, -0.03 | 11, -0.44 | 73, -4.65 |
| 112.2 | A | 0, -0.04 | 9, -0.34 | 86, -5.54 |
| 113.8 | B | 0, 0.00 | 10, -0.42 | 82, -5.45 |
| 115.5 | A | 0, 0.00 | 13, -0.55 | 76, -5.17 |
| 118.5 | A | 0, -0.18 | 6, -0.25 | 73, -5.04 |
| 120.5 | B | 0, -0.03 | 8, -0.35 | 70, -5.01 |
| 121.9 | A | 0, -0.06 | 8, -0.33 | 75, -5.34 |
| 124.0 | B | 0, -0.09 | 13, -0.55 | 68, -5.02 |
| 124.1 | A | 0, -0.02 | 9, -0.40 | 66, -4.89 |
| 127.0 | B | 0, -0.09 | 9, -0.42 | 68, -5.11 |
| 129.5 | A | 0, 0.00 | 12, -0.54 | 65, -5.14 |
| 129.8 | B | 0, -0.01 | 9, -0.40 | 79, -5.91 |
| 131.3 | B | 0, -0.05 | 11, -0.51 | 73, -5.57 |
| 132.6 | A | 0, -0.01 | 8, -0.38 | 83, -6.39 |
| 134.6 | B | 0, 0.00 | 8, -0.37 | 85, -6.65 |
| 135.0 | A | 0, -0.16 | 9, -0.45 | 57, -4.32 |
| 137.0 | B | 0, -0.08 | 11, -0.54 | 76, -5.99 |
| 140.8 | A | 0, -0.11 | 6, -0.30 | 68, -5.68 |
| 142.2 | A | 0, -0.03 | 8, -0.39 | 81, -6.69* |
| 142.6 | A | 0, -0.02 | 6, -0.25 | 84, -6.74* |
| 146.7 | B | 0, -0.06* | 10, -0.52 | 79, -6.80 |
| 146.8 | B | 0, -0.05* | 10, -0.52 | 78, -6.62 |
| 147.3 | A | 0, -0.01 | 5, -0.28 | 80, -7.10 |
| 149.7 | A | 0, -0.02 | 9, -0.48 | 78, -6.50 |
| 153.4 | A | 0, -0.01 | 8, -0.41 | 78, -6.89 |
| 154.1 | B | 0, -0.01 | 5, -0.32 | 76, -6.96 |
| 154.5 | B | 0, -0.02 | 6, -0.30 | 64, -5.99 |
| 158.4 | A | 0, -0.01 | 12, -0.67 | 75, -6.86 |
| 159.3 | B | 0, -0.02 | 5, -0.26 | 73, -6.79 |
| 161.5 | B | 0, -0.07 | 5, -0.30 | 62, -6.20 |
| 162.5 | A | 0, -0.05 | 7, -0.42 | 62, -5.92 |
| 166.1 | B | 0, -0.04 | 5, -0.27 | 76, -7.58 |
| 169.0 | B | 0, -0.01 | 5, -0.29 | 80, -7.71 |
| 169.4 | A | 0, -0.03 | 9, -0.51 | 82, -8.07 |
| 171.4 | B | 0, 0.00 | 7, -0.39 | 71, -6.96 |
| 172.3 | A | 0, -0.07 | 6, -0.33 | 86, -8.75 |
| 174.5 | A | 0, -0.04 | 4, -0.27 | 64, -6.21 |
| 175.6 | B | 0, -0.24 | 6, -0.38 | 80, -8.11 |
| 179.8 | B | 0, 0.00 | 8, -0.49 | 80, -8.40 |
| 185.1 | B | 0, -0.07 | 8, -0.49 | 54, -5.77 |
| 186.8 | A | 0, -0.18 | 8, -0.51 | 68, -7.69 |
| 187.6 | B | 0, -0.04 | 4, -0.25 | 66, -6.90 |
| 188.7 | A | 0, -0.05 | 3, -0.23 | 58, -5.18* |
| 190.5 | A | 0, -0.18 | 5, -0.30 | 76, -9.13* |
| 193.1 | B | 0, -0.07 | 6, -0.42 | 53, -6.08 |
| 196.7 | B | 0, -0.49 | 6, -0.38 | 58, -6.46 |
| 200.3 | A | 0, -0.05 | 3, -0.23 | 67, -8.14 |
| 203.1 | B | 0, -0.05 | 5, -0.35 | 66, -7.41 |
| 203.8 | A | 0, -0.08 | 6, -0.41 | 54, -6.20 |
| 208.0 | B | 0, -0.08 | 7, -0.52 | 62, -7.16 |
| 209.6 | A | 0, -0.02 | 5, -0.40 | 51, -6.01 |
| 214.4 | A | 0, -0.01 | 6, -0.41 | 65, -7.42 |
| 214.5 | B | 0, -0.13 | 5, -0.39 | 79, -9.55 |
| 218.7 | B | 0, -0.04 | 7, -0.53 | 44, -5.17 |
| 223.9 | A | 0, -0.02 | 5, -0.41 | 49, -6.22 |
| 229.9 | A | 0, -0.05 | 5, -0.36 | 43, -5.71 |
| 230.7 | B | 0, -0.31 | 5, -0.40 | 51, -6.61 |
| 231.5 | B | 0, -0.12 | 3, -0.26 | 35, -4.31 |
| 241.4 | A | 0, -0.09 | 7, -0.60 | 71, -10.29 |
| 247.2 | A | 0, -0.58 | 8, -0.68 | 68, -9.48 |
| 251.4 | B | 0, -0.18 | 6, -0.55 | 82, -11.82 |
| 251.8 | A | 1, -1.10 | 7, -0.62 | 75, -9.96 |
| 262.5 | A | 0, -0.10 | 4, -0.32 | 43, -6.32 |
| 263.0 | B | 0, -0.24 | 7, -0.62 | 56, -10.32 |
| 267.0 | B | 0, 0.81* | 5, -0.48 | 57, -5.90* |
| 272.3 | B | 5, -6.94* | 3, -0.28 | 80, -12.96* |
| 272.4 | A | 4, -4.84 | 3, -0.30 | 82, -12.70 |
| 281.6 | B | 0, -0.13 | 8, -0.77 | 72, -11.42 |
| 291.1 | A | 1, -0.65 | 7, -0.69 | 65, -10.38 |
| 389.4 | B | 3, -7.04 | 1, -0.12 | 89, -19.88 |
| 391.1 | A | 3, -7.44 | 1, -0.08 | 89, -20.00 |
| 448.1 | B | 4, -11.36 | 1, -0.10 | 89, -22.80 |
| 449.2 | A | 5, -11.59 | 1, -0.12 | 88, -22.72 |
| 712.6 | A | 0, -0.01 | 6, -1.56 | 94, -38.46 |
| 712.8 | B | 0, 0.00 | 6, -1.56 | 94, -38.47 |
| 714.1 | B | 0, 0.07 | 7, -1.68 | 93, -38.33 |
| 714.4 | A | 0, -0.02 | 7, -1.68 | 93, -38.38 |
| 721.0 | B | 3, 2.12 | 6, -1.46 | 92, -38.39 |
| 721.3 | A | 3, 4.22 | 5, -1.40 | 91, -38.27 |
| 721.8 | B | 0, -0.09 | 6, -1.61 | 94, -38.83 |
| 721.9 | A | 0, -0.05 | 6, -1.60 | 94, -38.94 |
| 726.1 | B | 0, 0.05 | 7, -1.85 | 93, -38.79 |
| 726.2 | A | 0, -0.03 | 7, -1.82 | 93, -38.85 |
| 730.8 | B | 0, 0.14 | 6, -1.67 | 94, -39.34 |
| 731.1 | A | 0, 0.27 | 7, -1.74 | 93, -39.25 |
| 740.5 | B | 0, 0.00 | 6, -1.54 | 94, -40.09 |
| 740.8 | A | 0, 0.00 | 6, -1.53 | 94, -40.09 |
| 741.8 | B | 0, 0.02 | 6, -1.64 | 94, -39.98 |
| 742.6 | A | 0, 0.00 | 6, -1.69 | 94, -39.97 |
| 749.3 | B | 0, 0.01 | 6, -1.62 | 94, -40.43 |
| 749.5 | A | 0, 0.00 | 6, -1.67 | 94, -40.39 |
| 754.8 | B | 0, -0.39 | 7, -1.86 | 93, -40.39 |
| 754.9 | A | 0, -0.40 | 7, -1.85 | 93, -40.41 |
| 756.1 | A | 0, -0.06 | 8, -2.31 | 92, -40.47 |
| 756.5 | B | 1, 0.60 | 7, -2.25 | 92, -40.29 |
| 757.3 | A | 0, -0.02 | 6, -1.60 | 94, -40.90 |
| 757.5 | B | 0, -0.02 | 6, -1.66 | 94, -40.88 |
| 799.7 | B | 3, 4.38 | 73, -19.57 | 23, -10.37 |
| 799.7 | A | 0, 0.01 | 77, -20.54 | 23, -10.38 |
| 800.2 | A | 2, 2.71 | 74, -19.61 | 25, -10.66 |
| 801.6 | B | 0, -0.01 | 77, -20.54 | 23, -10.42 |
| 809.6 | B | 0, 0.05 | 76, -20.75 | 23, -10.50 |
| 809.8 | A | 0, 0.03 | 77, -20.79 | 23, -10.45 |
| 810.5 | B | 3, 2.01 | 75, -20.57 | 22, -10.12 |
| 810.8 | A | 2, 1.71 | 75, -20.63 | 22, -10.15 |
| 818.7 | A | 0, 0.09 | 76, -20.99 | 23, -10.68 |
| 818.7 | B | 0, 0.16 | 76, -20.98 | 23, -10.64 |
| 819.7 | A | 0, 0.06 | 76, -20.93 | 24, -10.80 |
| 820.2 | B | 0, 0.26 | 76, -20.86 | 24, -10.87 |
| 839.5 | B | 85, -236.33 | 6, -1.01 | 9, -3.92 |
| 841.4 | A | 88, -236.64 | 4, -0.74 | 8, -3.54 |
| 1046.8 | A | 57, -272.73* | 4, -1.72 | 39, -45.03* |
| 1048.7 | B | 54, -274.91* | 4, -1.73 | 42, -47.02* |
| 1069.6 | B | 36, -8.45* | 2, -0.97 | 61, -14.12* |
| 1069.7 | A | 18, -7.78* | 3, -1.19 | 79, -15.21* |
| 1071.0 | B | 0, -0.01 | 3, -1.34 | 96, -59.56 |
| 1071.4 | A | 0, 0.05 | 5, -1.89 | 95, -58.83 |
| 1072.4 | B | 3, -0.17 | 4, -1.58 | 93, -59.35 |
| 1072.5 | A | 17, -1.30* | 3, -0.99 | 80, -61.00* |
| 1082.3 | B | 0, -0.01 | 1, -0.38 | 99, -61.47 |
| 1082.3 | A | 0, 0.00 | 1, -0.32 | 99, -61.47 |
| 1082.9 | B | 0, -0.01 | 1, -0.43 | 99, -61.27 |
| 1083.3 | A | 0, -0.02 | 1, -0.53 | 99, -61.24 |
| 1083.9 | B | 0, -0.03 | 1, -0.49 | 99, -61.34 |
| 1084.2 | A | 0, -0.04 | 1, -0.48 | 99, -61.38 |
| 1302.0 | A | 0, -0.02 | 70, -30.21 | 30, -21.73 |
| 1312.6 | B | 1, -1.07 | 67, -29.40 | 32, -23.07 |
| 1315.8 | A | 0, -0.16 | 70, -30.54 | 30, -21.94 |
| 1317.0 | B | 0, -0.10 | 70, -30.85 | 29, -21.32 |
| 1323.4 | A | 1, -1.08 | 68, -29.87 | 31, -22.58 |
| 1340.2 | B | 0, -0.21 | 69, -30.98 | 31, -22.55 |
| 1345.3 | A | 0, -0.24 | 71, -31.69 | 29, -21.86 |
| 1347.2 | B | 0, -0.04 | 69, -31.13 | 31, -22.79 |
| 1352.6 | A | 0, -0.76 | 70, -31.50 | 30, -22.33 |
| 1364.9 | B | 0, -0.49 | 70, -31.90 | 30, -22.44 |
| 1369.7 | A | 0, -0.21 | 69, -31.60 | 31, -23.17 |
| 1381.1 | B | 0, -0.05 | 70, -32.34 | 30, -22.84 |
| 1438.7 | A | 0, -0.16 | 70, -33.72 | 30, -23.78 |
| 1439.0 | B | 0, -0.15 | 70, -33.49 | 30, -24.10 |
| 1440.9 | A | 0, -0.12 | 70, -33.76 | 30, -23.83 |
| 1455.3 | A | 0, -0.09 | 69, -33.69 | 31, -24.75 |
| 1456.5 | B | 0, -0.05 | 70, -34.07 | 30, -24.21 |
| 1464.1 | A | 0, -0.94 | 70, -34.39 | 29, -23.99 |
| 1466.6 | B | 0, -0.02 | 70, -34.26 | 30, -24.55 |
| 1472.6 | B | 0, -0.06 | 70, -34.24 | 30, -24.82 |
| 1480.1 | A | 0, -0.15 | 70, -34.64 | 30, -24.61 |
| 1489.0 | A | 0, -0.01 | 70, -34.62 | 30, -25.17 |
| 1493.4 | B | 0, -0.95 | 70, -34.85 | 30, -24.86 |
| 1501.2 | B | 0, -0.79 | 70, -34.91 | 30, -25.19 |
| 3471.7 | A | 94, -941.92 | 0, -0.07 | 6, -11.57 |
| 3473.7 | B | 94, -942.85 | 0, -0.06 | 6, -11.51 |

For a small change of mass, or a mode that the element dominates, and unless the mode mixes with a near one of its own symmetry, a shift is close to ω[√(1 − s(1 − m/m′)) − 1], where m and m′ are the two masses and s is the element's share of the kinetic energy. That is exact for a diatomic molecule, and for any mode to first order in the change of mass. For the mode at 3474 cm⁻¹ (B) with ²H that is 3473.7 × [√(1 − 0.940 × 0.4995) − 1] = -943.55 cm⁻¹, against -942.85 from the whole matrix. The shifts are harmonic, and leave out the change of volume and the disorder of a mixture of isotopes.

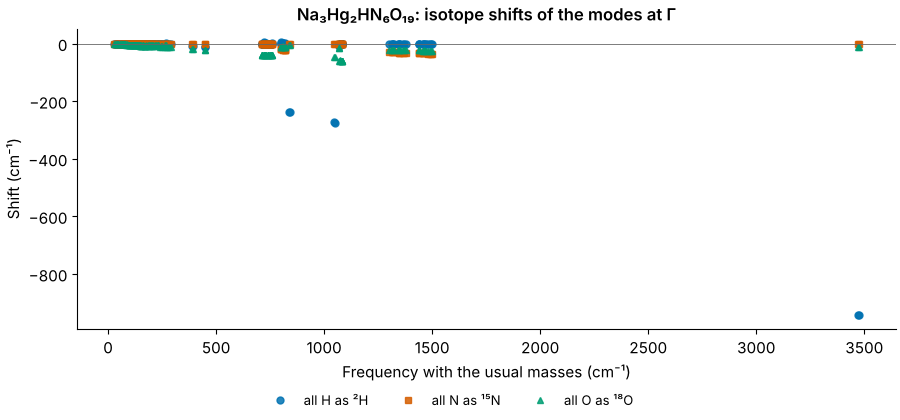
How far each real mode at Γ of polymorph F1 of Na3Hg2HN6O19 moves when all atoms of one element are given another isotope's mass.
